# The search for the structures of Si3SnGeO9

The nominal charges in Si3SnGeO9 are Si +4, Sn +2, Ge +4 and O -2. A search relaxed 42748 starts, in cells of up to 56 atoms, and found 4082 distinct states, numbered from the lowest. These energies come from a learned interatomic potential, not from DFT, and are for static structures at zero pressure. They are in meV per atom above the lowest state. A structure is given by its space group, its conventional cell in Å and degrees, and one atom of each site, with its Wyckoff position and fractional coordinates. Wave vectors and meshes refer to the primitive cell that was calculated, which isn't always the one printed. An atom's neighbours are those within 1.2 times the distance of its nearest, with each distance scaled by the two atoms' covalent radii, and any within the sum of those radii.

## The course of the search

Of the states, 730 lie within 5 meV/atom of the lowest, 862 within 10, 1143 within 25, 2265 within 50 and 2691 within 100. After the first search, 3 more lineages each began from starts of their own, and then all were merged. Before the merger the first search ended at +0.5 meV/atom, and the others at +1.0, +7.9 and +1.2. No start reached the lowest state directly: it came from changing or reordering another, so a lower state may well exist. Within 50 meV/atom of it, starts reached 2264 states, 1385 of them only once and 236 twice. By the Chao1 estimate about 4044 more in that range were missed.

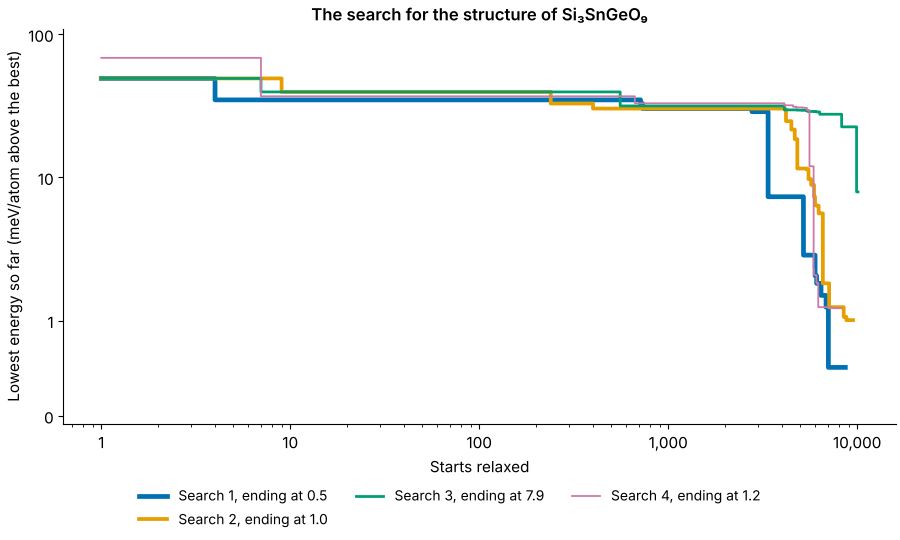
The lowest energy against the number of starts in 4 independent searches, which ended at 0.5, 1.0, 7.9 and 1.2 meV/atom above the lowest state. They were then merged, and 5,940 more starts, not shown, lowered it by 0.5 meV/atom. The energy axis is linear up to 1 meV/atom and logarithmic above.

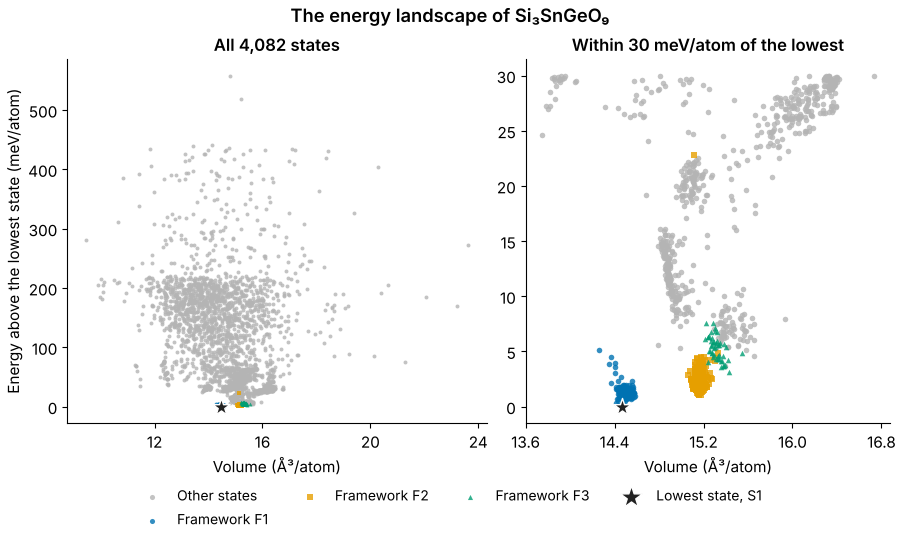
The energy and volume of the 4,082 states that the search relaxed fully, of which 1,383 lie within 30 meV/atom of the lowest. The lowest, S1, has space group P-1 and 14.46 Å³/atom. Only the lower starts were followed to the end, so high states are under-counted. A framework's colour marks any state that loosely matches its geometry, in a cell of any size.

## The low-lying structures

S1, with 56 atoms in the cell that was calculated:
P-1; a 4.993, b 8.276, c 19.715, α 95.0, β 92.6, γ 92.5
Si 2i 0.289 0.876 0.356
Si 2i 0.260 0.663 0.612
Si 2i 0.217 0.288 0.602
Si 2i 0.250 0.184 0.448
Si 2i 0.337 0.370 0.853
Si 2i 0.169 0.783 0.103
Sn 2i 0.690 0.588 0.744
Sn 2i 0.682 0.061 0.247
Ge 2i 0.257 0.158 0.107
Ge 2i 0.253 0.670 0.951
O 2i 0.008 0.774 0.599
O 2i 0.504 0.308 0.440
O 2i 0.327 0.002 0.424
O 2i 0.522 0.275 0.631
O 2i 0.171 0.199 0.526
O 2i 0.982 0.802 0.350
O 2i 0.154 0.476 0.601
O 2i 0.623 0.290 0.310
O 2i 0.640 0.038 0.710
O 2i 0.009 0.299 0.107
O 2i 0.508 0.822 0.954
O 2i 0.382 0.488 0.924
O 2i 0.471 0.781 0.136
O 2i 0.129 0.672 0.031
O 2i 0.032 0.293 0.846
O 2i 0.100 0.967 0.091
O 2i 0.597 0.804 0.811
O 2i 0.599 0.539 0.212
Si has 4 O at 1.58–1.64 Å; Sn has 3 O at 2.02–2.21 Å; Ge has 4 O at 1.72–1.74 Å.
Volume 14.46 Å³/atom. Energy 0.0 meV/atom.
By those neighbours, the Si polyhedra share corners with one another and form chains and sheets; the Sn polyhedra share edges with one another and form isolated groups; the Ge polyhedra share corners with one another and form chains. All the bonds between cations and anions together form a three-dimensional network.

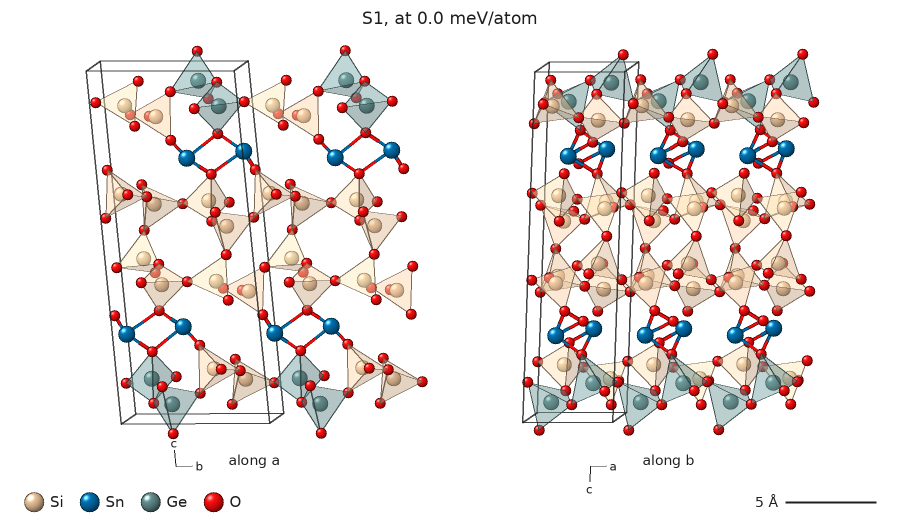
S1, at 0.0 meV/atom, seen along a (left) and along b (right), with its conventional cell outlined. Polyhedra are drawn round Si and Ge.

S2, with 56 atoms in the cell that was calculated:
P-1; a 9.460, b 9.828, c 10.340, α 72.9, β 75.9, γ 62.3
Si 2i 0.663 0.352 0.217
Si 2i 0.830 0.149 0.800
Si 2i 0.092 0.356 0.275
Si 2i 0.695 0.495 0.704
Si 2i 0.820 0.003 0.296
Si 2i 0.742 0.486 0.399
Sn 2i 0.004 0.322 0.993
Sn 2i 0.487 0.181 0.011
Ge 2i 0.403 0.147 0.714
Ge 2i 0.765 0.009 0.602
O 2i 0.345 0.345 0.701
O 2i 0.935 0.429 0.382
O 2i 0.704 0.362 0.357
O 2i 0.822 0.325 0.774
O 2i 0.671 0.500 0.554
O 2i 0.865 0.996 0.440
O 2i 0.147 0.170 0.288
O 2i 0.563 0.063 0.594
O 2i 0.775 0.149 0.662
O 2i 0.682 0.173 0.240
O 2i 0.475 0.465 0.201
O 2i 0.017 0.026 0.810
O 2i 0.762 0.622 0.693
O 2i 0.761 0.869 0.314
O 2i 0.052 0.438 0.120
O 2i 0.458 0.059 0.877
O 2i 0.721 0.108 0.934
O 2i 0.775 0.397 0.087
Si has 4 O at 1.58–1.64 Å; Sn has 3 O at 2.02–2.21 Å; Ge has 4 O at 1.72–1.74 Å.
Volume 14.42 Å³/atom. Energy +0.4 meV/atom.
By those neighbours, the Si polyhedra share corners with one another and form sheets; the Sn polyhedra share edges with one another and form isolated groups; the Ge polyhedra share corners with one another and form isolated groups. All the bonds between cations and anions together form a three-dimensional network.

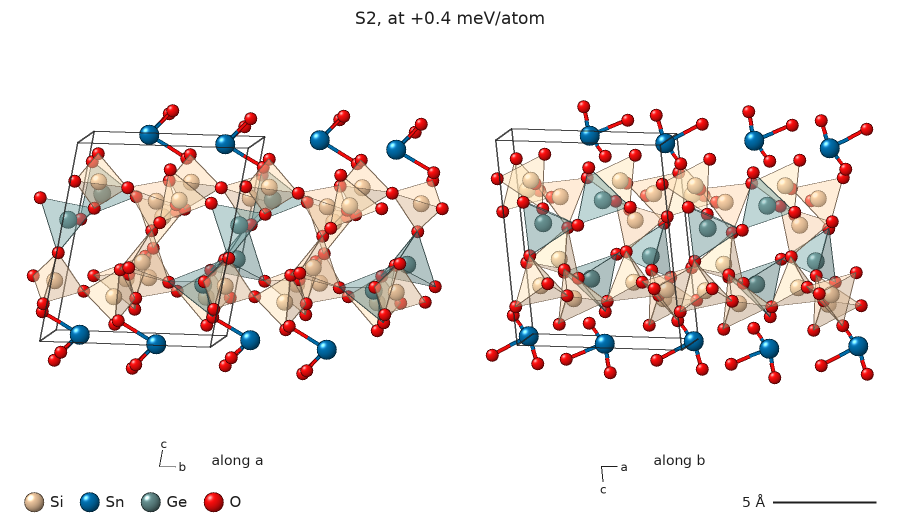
S2, at +0.4 meV/atom, seen along a (left) and along b (right), with its conventional cell outlined. Polyhedra are drawn round Si and Ge.

S3, with 28 atoms in the cell that was calculated:
P-1; a 4.992, b 8.262, c 10.367, α 71.9, β 87.0, γ 87.6
Si 2i 0.317 0.480 0.790
Si 2i 0.190 0.319 0.300
Si 2i 0.248 0.275 0.600
Sn 2i 0.687 0.172 0.010
Ge 2i 0.261 0.948 0.285
O 2i 0.005 0.807 0.300
O 2i 0.487 0.135 0.602
O 2i 0.357 0.421 0.654
O 2i 0.493 0.355 0.238
O 2i 0.153 0.349 0.447
O 2i 0.011 0.550 0.800
O 2i 0.118 0.125 0.317
O 2i 0.610 0.012 0.881
O 2i 0.615 0.670 0.077
Si has 4 O at 1.58–1.63 Å; Sn has 3 O at 2.02–2.21 Å; Ge has 4 O at 1.72–1.74 Å.
Volume 14.49 Å³/atom. Energy +0.5 meV/atom.
By those neighbours, the Si polyhedra share corners with one another and form chains; the Sn polyhedra share edges with one another and form isolated groups; no two Ge share an anion. All the bonds between cations and anions together form a three-dimensional network.

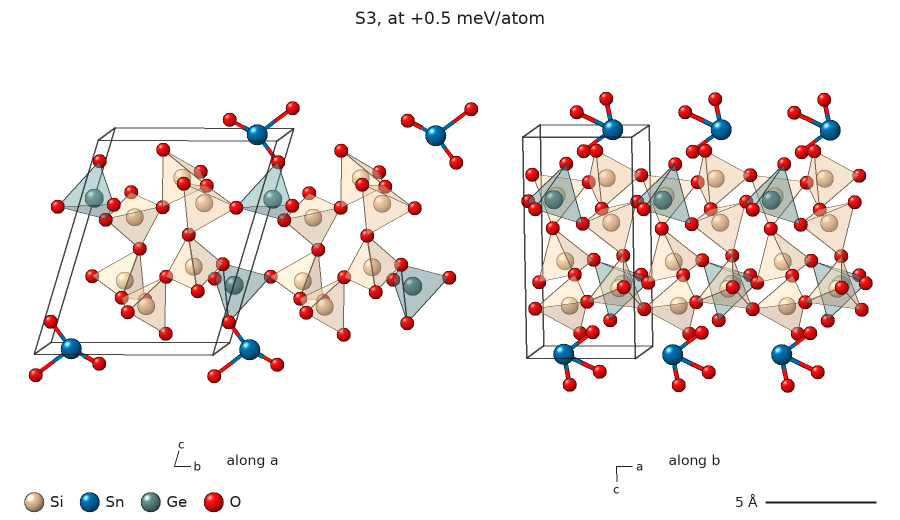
S3, at +0.5 meV/atom, seen along a (left) and along b (right), with its conventional cell outlined. Polyhedra are drawn round Si and Ge.

S4, with 56 atoms in the cell that was calculated:
P-1; a 9.463, b 9.831, c 11.030, α 68.3, β 65.9, γ 62.3
Si 2i 0.979 0.799 0.701
Si 2i 0.521 0.711 0.284
Si 2i 0.979 0.742 0.224
Si 2i 0.719 0.402 0.204
Si 2i 0.798 0.098 0.796
Si 2i 0.692 0.936 0.101
Sn 2i 0.250 0.434 0.494
Sn 2i 0.257 0.067 0.512
Ge 2i 0.509 0.753 0.786
Ge 2i 0.815 0.561 0.899
O 2i 0.041 0.563 0.211
O 2i 0.610 0.611 0.905
O 2i 0.856 0.731 0.839
O 2i 0.552 0.543 0.262
O 2i 0.835 0.468 0.060
O 2i 0.698 0.029 0.947
O 2i 0.444 0.945 0.798
O 2i 0.876 0.870 0.118
O 2i 0.632 0.792 0.145
O 2i 0.960 0.961 0.729
O 2i 0.171 0.681 0.690
O 2i 0.325 0.817 0.298
O 2i 0.668 0.277 0.186
O 2i 0.860 0.220 0.805
O 2i 0.644 0.747 0.622
O 2i 0.861 0.746 0.379
O 2i 0.566 0.691 0.415
O 2i 0.936 0.825 0.569
Si has 4 O at 1.58–1.64 Å; Sn has 3 O at 2.02–2.22 Å; Ge has 4 O at 1.72–1.74 Å.
Volume 14.43 Å³/atom. Energy +0.5 meV/atom.
By those neighbours, the Si polyhedra share corners with one another and form sheets; the Sn polyhedra share edges with one another and form isolated groups; the Ge polyhedra share corners with one another and form isolated groups. All the bonds between cations and anions together form a three-dimensional network.

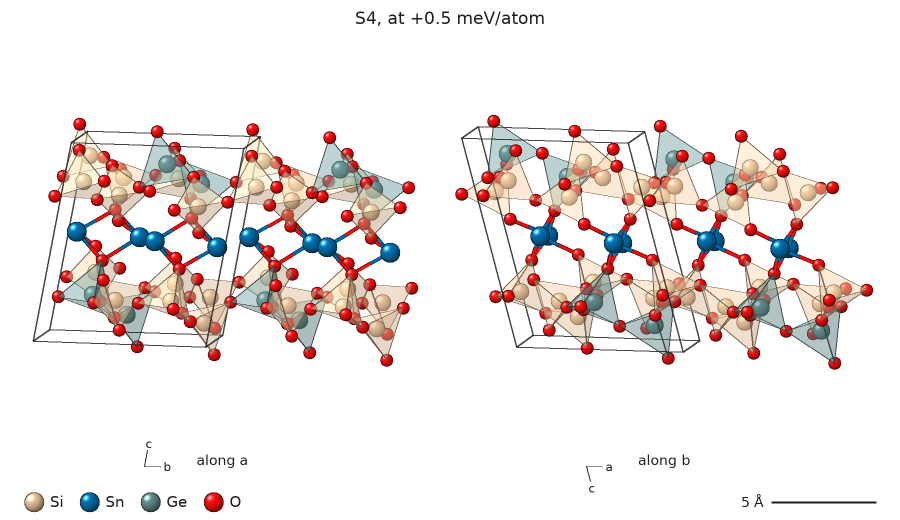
S4, at +0.5 meV/atom, seen along a (left) and along b (right), with its conventional cell outlined. Polyhedra are drawn round Si and Ge.

S5, with 56 atoms in the cell that was calculated:
P1; a 9.475, b 9.831, c 10.364, α 73.2, β 75.9, γ 62.2
Si 0.920 0.603 0.211
Si 0.082 0.392 0.797
Si 0.944 0.742 0.702
Si 0.067 0.256 0.301
Si 0.991 0.740 0.400
Si 0.012 0.256 0.603
Si 0.420 0.096 0.207
Si 0.588 0.899 0.784
Si 0.158 0.895 0.717
Si 0.432 0.247 0.704
Si 0.563 0.752 0.298
Si 0.511 0.764 0.601
Sn 0.255 0.578 0.984
Sn 0.739 0.431 0.012
Sn 0.760 0.070 0.991
Sn 0.244 0.935 0.002
Ge 0.655 0.397 0.716
Ge 0.343 0.608 0.277
Ge 0.846 0.105 0.287
Ge 0.486 0.238 0.400
O 0.597 0.595 0.701
O 0.181 0.692 0.393
O 0.969 0.612 0.348
O 0.070 0.569 0.767
O 0.911 0.748 0.554
O 0.097 0.252 0.448
O 0.393 0.411 0.285
O 0.822 0.310 0.604
O 0.033 0.378 0.663
O 0.934 0.425 0.238
O 0.732 0.721 0.201
O 0.270 0.275 0.810
O 0.018 0.864 0.688
O 0.009 0.122 0.314
O 0.297 0.696 0.112
O 0.701 0.312 0.882
O 0.972 0.353 0.930
O 0.027 0.647 0.078
O 0.096 0.083 0.696
O 0.686 0.189 0.406
O 0.477 0.093 0.345
O 0.571 0.078 0.760
O 0.386 0.256 0.561
O 0.588 0.748 0.447
O 0.902 0.907 0.300
O 0.319 0.820 0.615
O 0.546 0.888 0.646
O 0.430 0.920 0.232
O 0.233 0.220 0.201
O 0.776 0.785 0.800
O 0.493 0.380 0.686
O 0.508 0.616 0.309
O 0.791 0.192 0.124
O 0.196 0.820 0.873
O 0.475 0.857 0.914
O 0.527 0.138 0.073
Si has 4 O at 1.58–1.64 Å; Sn has 3 O at 2.02–2.22 Å; Ge has 4 O at 1.72–1.74 Å.
Volume 14.48 Å³/atom. Energy +0.6 meV/atom.
By those neighbours, the Si polyhedra share corners with one another and form sheets; the Sn polyhedra share edges with one another and form isolated groups; the Ge polyhedra share corners with one another and form isolated groups. All the bonds between cations and anions together form a three-dimensional network.

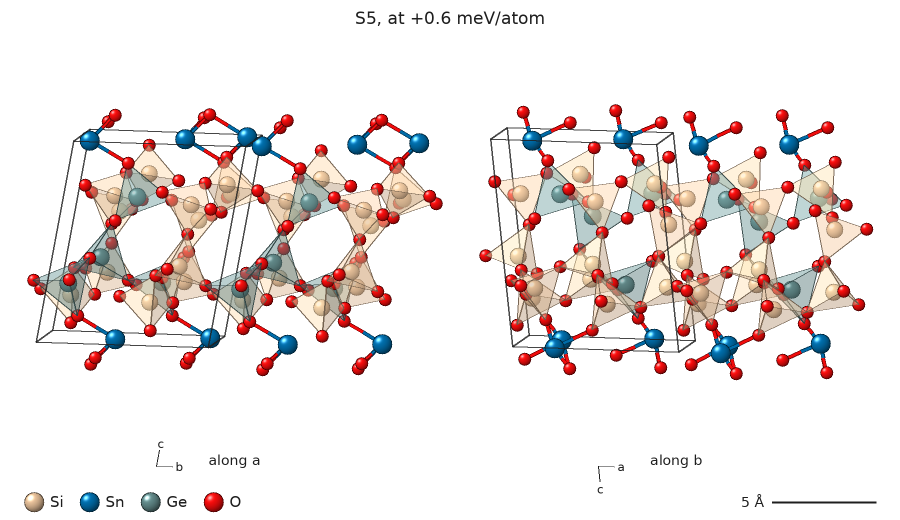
S5, at +0.6 meV/atom, seen along a (left) and along b (right), with its conventional cell outlined. Polyhedra are drawn round Si and Ge.

S6, with 56 atoms in the cell that was calculated:
P-1; a 8.271, b 9.984, c 11.202, α 113.0, β 105.8, γ 92.4
Si 2i 0.522 0.553 0.794
Si 2i 0.680 0.247 0.300
Si 2i 0.726 0.425 0.601
Si 2i 0.514 0.053 0.789
Si 2i 0.052 0.764 0.281
Si 2i 0.687 0.740 0.292
Sn 2i 0.821 0.350 0.004
Sn 2i 0.837 0.847 0.015
Ge 2i 0.050 0.273 0.281
Ge 2i 0.729 0.931 0.601
O 2i 0.185 0.144 0.283
O 2i 0.861 0.548 0.602
O 2i 0.580 0.501 0.658
O 2i 0.642 0.365 0.234
O 2i 0.649 0.302 0.446
O 2i 0.450 0.408 0.808
O 2i 0.875 0.221 0.319
O 2i 0.993 0.739 0.884
O 2i 0.326 0.347 0.073
O 2i 0.183 0.654 0.302
O 2i 0.874 0.067 0.608
O 2i 0.561 0.009 0.647
O 2i 0.650 0.863 0.232
O 2i 0.664 0.790 0.441
O 2i 0.449 0.905 0.801
O 2i 0.878 0.711 0.300
O 2i 0.979 0.248 0.872
O 2i 0.330 0.848 0.080
Si has 4 O at 1.58–1.64 Å; Sn has 3 O at 2.02–2.22 Å; Ge has 4 O at 1.72–1.74 Å.
Volume 14.42 Å³/atom. Energy +0.6 meV/atom.
By those neighbours, the Si polyhedra share corners with one another and form sheets; the Sn polyhedra share edges with one another and form isolated groups; the Ge polyhedra share corners with one another and form isolated groups. All the bonds between cations and anions together form a three-dimensional network.

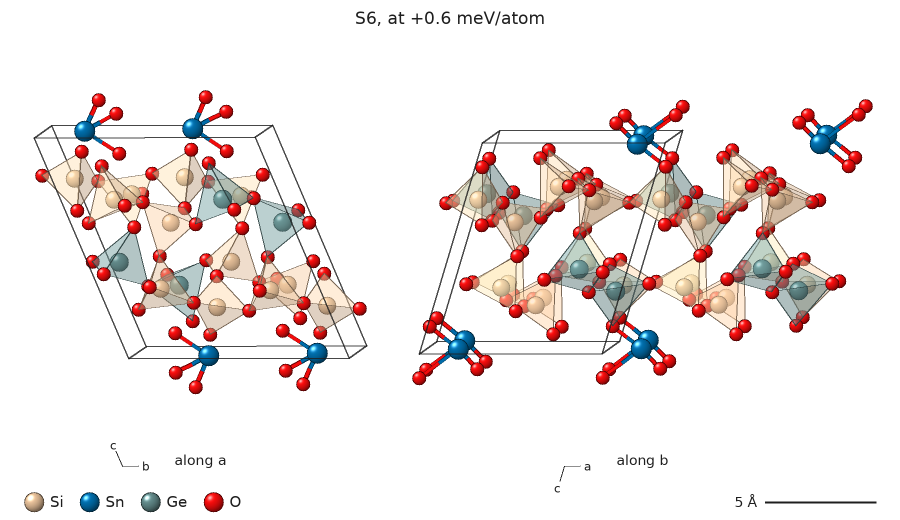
S6, at +0.6 meV/atom, seen along a (left) and along b (right), with its conventional cell outlined. Polyhedra are drawn round Si and Ge.

S7, with 56 atoms in the cell that was calculated:
P1; a 4.982, b 8.302, c 19.752, α 95.1, β 92.6, γ 92.4
Si 0.285 0.879 0.355
Si 0.708 0.123 0.644
Si 0.257 0.661 0.612
Si 0.735 0.340 0.389
Si 0.214 0.286 0.601
Si 0.778 0.715 0.398
Si 0.248 0.187 0.448
Si 0.747 0.815 0.552
Si 0.332 0.374 0.853
Si 0.198 0.789 0.102
Si 0.823 0.220 0.899
Si 0.751 0.324 0.049
Sn 0.686 0.585 0.744
Sn 0.306 0.417 0.257
Sn 0.676 0.066 0.247
Sn 0.316 0.937 0.752
Ge 0.692 0.627 0.148
Ge 0.260 0.162 0.107
Ge 0.746 0.845 0.891
Ge 0.260 0.677 0.950
O 0.004 0.772 0.599
O 0.503 0.311 0.442
O 0.325 0.007 0.423
O 0.519 0.273 0.630
O 0.167 0.198 0.526
O 0.826 0.802 0.474
O 0.991 0.231 0.401
O 0.492 0.691 0.559
O 0.669 0.996 0.576
O 0.472 0.728 0.370
O 0.976 0.806 0.350
O 0.016 0.197 0.650
O 0.152 0.475 0.601
O 0.840 0.527 0.399
O 0.611 0.290 0.312
O 0.376 0.709 0.689
O 0.638 0.038 0.710
O 0.356 0.961 0.289
O 0.002 0.295 0.101
O 0.511 0.830 0.953
O 0.390 0.495 0.923
O 0.508 0.796 0.131
O 0.144 0.677 0.031
O 0.854 0.317 0.973
O 0.993 0.704 0.893
O 0.509 0.187 0.050
O 0.638 0.498 0.074
O 0.521 0.222 0.866
O 0.023 0.305 0.850
O 0.023 0.704 0.157
O 0.113 0.970 0.091
O 0.903 0.035 0.905
O 0.596 0.802 0.810
O 0.393 0.202 0.190
O 0.617 0.540 0.220
O 0.394 0.459 0.787
Si has 4 O at 1.58–1.64 Å; Sn has 3 O at 2.02–2.21 Å; Ge has 4 O at 1.69–1.76 Å.
Volume 14.50 Å³/atom. Energy +0.7 meV/atom.
By those neighbours, the Si polyhedra share corners with one another and form isolated groups, chains and sheets; the Sn polyhedra share edges with one another and form isolated groups; the Ge polyhedra share corners with one another and form isolated groups and chains. All the bonds between cations and anions together form a three-dimensional network.

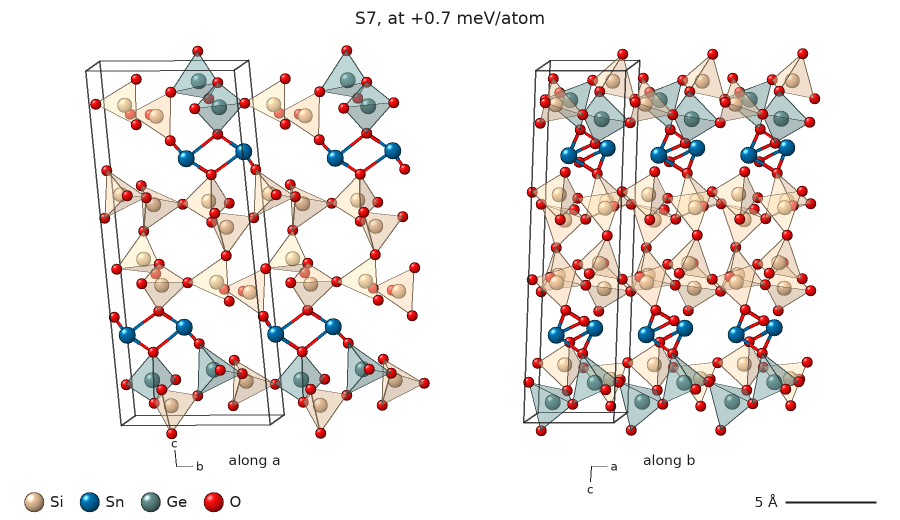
S7, at +0.7 meV/atom, seen along a (left) and along b (right), with its conventional cell outlined. Polyhedra are drawn round Si and Ge.

S8, with 56 atoms in the cell that was calculated:
P-1; a 9.518, b 9.880, c 11.058, α 68.3, β 65.7, γ 61.7
Si 2i 0.234 0.525 0.213
Si 2i 0.947 0.167 0.704
Si 2i 0.056 0.303 0.399
Si 2i 0.734 0.996 0.722
Si 2i 0.456 0.659 0.700
Si 2i 0.554 0.818 0.397
Sn 2i 0.494 0.184 0.987
Sn 2i 0.004 0.681 0.993
Ge 2i 0.240 0.492 0.718
Ge 2i 0.738 0.038 0.204
O 2i 0.307 0.301 0.703
O 2i 0.865 0.366 0.398
O 2i 0.113 0.450 0.346
O 2i 0.788 0.317 0.755
O 2i 0.061 0.216 0.553
O 2i 0.427 0.407 0.203
O 2i 0.883 0.044 0.703
O 2i 0.892 0.502 0.119
O 2i 0.807 0.445 0.922
O 2i 0.815 0.820 0.699
O 2i 0.369 0.878 0.385
O 2i 0.604 0.968 0.351
O 2i 0.281 0.791 0.765
O 2i 0.554 0.729 0.551
O 2i 0.943 0.909 0.192
O 2i 0.416 0.522 0.691
O 2i 0.392 0.004 0.125
O 2i 0.305 0.932 0.941
Si has 4 O at 1.58–1.63 Å; Sn has 3 O at 2.02–2.22 Å; Ge has 4 O at 1.70–1.76 Å.
Volume 14.54 Å³/atom. Energy +0.7 meV/atom.
By those neighbours, the Si polyhedra share corners with one another and form sheets; the Sn polyhedra share edges with one another and form isolated groups; no two Ge share an anion. All the bonds between cations and anions together form a three-dimensional network.

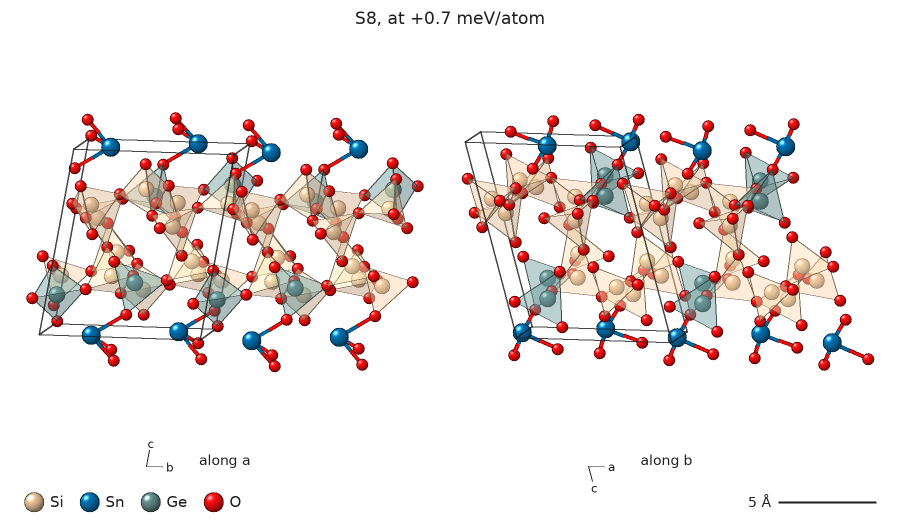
S8, at +0.7 meV/atom, seen along a (left) and along b (right), with its conventional cell outlined. Polyhedra are drawn round Si and Ge.

S9, with 56 atoms in the cell that was calculated:
P-1; a 9.478, b 9.839, c 10.334, α 72.9, β 75.9, γ 62.2
Si 2i 0.919 0.609 0.204
Si 2i 0.941 0.742 0.701
Si 2i 0.992 0.743 0.397
Si 2i 0.414 0.095 0.213
Si 2i 0.155 0.896 0.714
Si 2i 0.433 0.251 0.707
Sn 2i 0.258 0.576 0.981
Sn 2i 0.758 0.066 0.000
Ge 2i 0.655 0.396 0.724
Ge 2i 0.488 0.233 0.401
O 2i 0.602 0.593 0.716
O 2i 0.183 0.688 0.393
O 2i 0.966 0.623 0.339
O 2i 0.067 0.569 0.767
O 2i 0.911 0.747 0.553
O 2i 0.731 0.724 0.190
O 2i 0.012 0.865 0.689
O 2i 0.298 0.694 0.111
O 2i 0.972 0.350 0.930
O 2i 0.092 0.083 0.697
O 2i 0.692 0.175 0.397
O 2i 0.461 0.092 0.355
O 2i 0.573 0.082 0.767
O 2i 0.393 0.260 0.561
O 2i 0.227 0.215 0.201
O 2i 0.489 0.387 0.693
O 2i 0.797 0.184 0.133
O 2i 0.474 0.860 0.916
Si has 4 O at 1.58–1.64 Å; Sn has 3 O at 2.02–2.22 Å; Ge has 4 O at 1.72–1.75 Å.
Volume 14.44 Å³/atom. Energy +0.7 meV/atom.
By those neighbours, the Si polyhedra share corners with one another and form sheets; the Sn polyhedra share edges with one another and form isolated groups; the Ge polyhedra share corners with one another and form isolated groups. All the bonds between cations and anions together form a three-dimensional network.

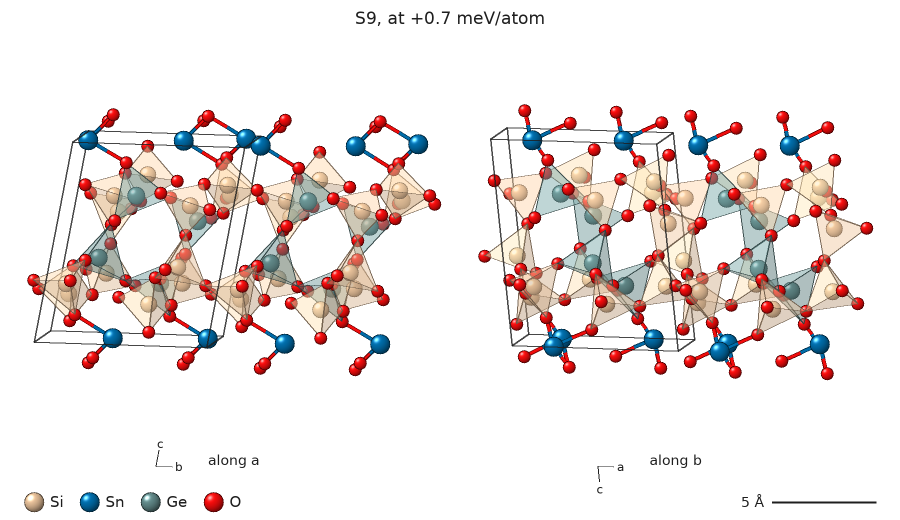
S9, at +0.7 meV/atom, seen along a (left) and along b (right), with its conventional cell outlined. Polyhedra are drawn round Si and Ge.

S10, with 56 atoms in the cell that was calculated:
P1; a 4.982, b 8.305, c 19.708, α 95.0, β 92.8, γ 92.5
Si 0.285 0.878 0.356
Si 0.712 0.120 0.646
Si 0.260 0.659 0.612
Si 0.736 0.340 0.390
Si 0.218 0.284 0.603
Si 0.779 0.715 0.399
Si 0.249 0.186 0.449
Si 0.748 0.813 0.553
Si 0.318 0.370 0.851
Si 0.750 0.840 0.888
Si 0.189 0.790 0.101
Si 0.813 0.210 0.894
Sn 0.688 0.581 0.745
Sn 0.304 0.415 0.258
Sn 0.677 0.066 0.248
Sn 0.323 0.932 0.754
Ge 0.679 0.629 0.148
Ge 0.248 0.160 0.109
Ge 0.262 0.678 0.947
Ge 0.736 0.322 0.047
O 0.005 0.768 0.600
O 0.505 0.310 0.443
O 0.326 0.006 0.424
O 0.524 0.271 0.632
O 0.170 0.196 0.527
O 0.827 0.802 0.475
O 0.992 0.231 0.402
O 0.492 0.689 0.559
O 0.672 0.993 0.578
O 0.473 0.728 0.370
O 0.976 0.805 0.350
O 0.020 0.194 0.651
O 0.157 0.472 0.602
O 0.841 0.527 0.400
O 0.611 0.290 0.313
O 0.384 0.707 0.689
O 0.643 0.037 0.712
O 0.355 0.961 0.289
O 0.999 0.300 0.107
O 0.533 0.816 0.945
O 0.362 0.488 0.922
O 0.498 0.801 0.132
O 0.145 0.688 0.028
O 0.863 0.311 0.968
O 0.995 0.719 0.892
O 0.480 0.172 0.047
O 0.607 0.506 0.072
O 0.508 0.219 0.863
O 0.012 0.294 0.844
O 0.015 0.696 0.154
O 0.089 0.970 0.095
O 0.874 0.024 0.900
O 0.609 0.799 0.812
O 0.400 0.202 0.190
O 0.610 0.542 0.220
O 0.385 0.462 0.787
Si has 4 O at 1.58–1.63 Å; Sn has 3 O at 2.02–2.21 Å; Ge has 4 O at 1.69–1.76 Å.
Volume 14.47 Å³/atom. Energy +0.7 meV/atom.
By those neighbours, the Si polyhedra share corners with one another and form isolated groups, chains and sheets; the Sn polyhedra share edges with one another and form isolated groups; the Ge polyhedra share corners with one another and form isolated groups and chains. All the bonds between cations and anions together form a three-dimensional network.

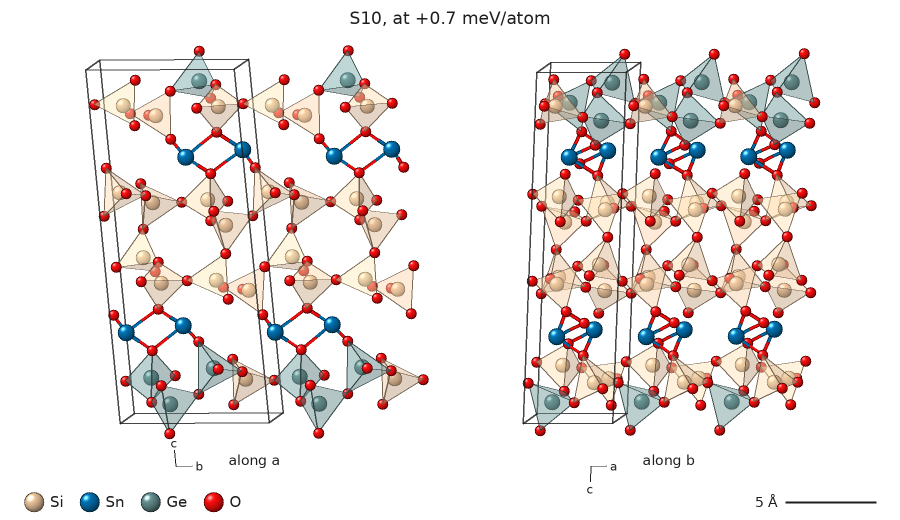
S10, at +0.7 meV/atom, seen along a (left) and along b (right), with its conventional cell outlined. Polyhedra are drawn round Si and Ge.

S11, with 56 atoms in the cell that was calculated:
P1; a 8.269, b 9.978, c 11.246, α 113.1, β 105.6, γ 92.4
Si 0.516 0.556 0.793
Si 0.480 0.449 0.213
Si 0.053 0.269 0.282
Si 0.685 0.243 0.295
Si 0.318 0.757 0.703
Si 0.270 0.569 0.398
Si 0.523 0.054 0.791
Si 0.480 0.948 0.207
Si 0.680 0.747 0.301
Si 0.320 0.254 0.701
Si 0.726 0.926 0.601
Si 0.272 0.077 0.400
Sn 0.837 0.346 0.015
Sn 0.171 0.651 0.990
Sn 0.827 0.849 0.012
Sn 0.178 0.149 0.997
Ge 0.949 0.732 0.718
Ge 0.728 0.425 0.602
Ge 0.053 0.772 0.286
Ge 0.952 0.225 0.720
O 0.181 0.157 0.304
O 0.878 0.550 0.598
O 0.571 0.515 0.655
O 0.645 0.367 0.238
O 0.654 0.286 0.440
O 0.335 0.693 0.552
O 0.805 0.850 0.702
O 0.134 0.439 0.385
O 0.426 0.499 0.352
O 0.351 0.638 0.768
O 0.450 0.406 0.801
O 0.548 0.596 0.200
O 0.880 0.224 0.309
O 0.130 0.797 0.695
O 0.983 0.743 0.880
O 0.016 0.248 0.126
O 0.328 0.349 0.082
O 0.667 0.655 0.926
O 0.188 0.647 0.298
O 0.868 0.045 0.602
O 0.581 0.010 0.654
O 0.643 0.866 0.237
O 0.649 0.802 0.447
O 0.350 0.200 0.554
O 0.812 0.349 0.716
O 0.139 0.953 0.399
O 0.419 0.001 0.342
O 0.358 0.135 0.765
O 0.457 0.904 0.799
O 0.555 0.092 0.192
O 0.874 0.720 0.319
O 0.126 0.281 0.685
O 0.994 0.238 0.884
O 0.013 0.755 0.121
O 0.330 0.847 0.075
O 0.673 0.154 0.925
Si has 4 O at 1.58–1.64 Å; Sn has 3 O at 2.02–2.22 Å; Ge has 4 O at 1.72–1.74 Å.
Volume 14.47 Å³/atom. Energy +0.7 meV/atom.
By those neighbours, the Si polyhedra share corners with one another and form sheets; the Sn polyhedra share edges with one another and form isolated groups; the Ge polyhedra share corners with one another and form isolated groups. All the bonds between cations and anions together form a three-dimensional network.

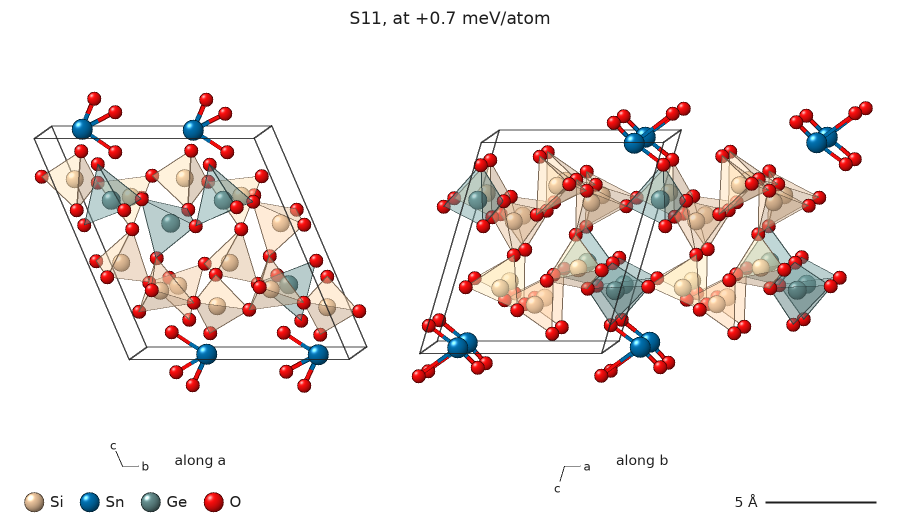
S11, at +0.7 meV/atom, seen along a (left) and along b (right), with its conventional cell outlined. Polyhedra are drawn round Si and Ge.

S12, with 56 atoms in the cell that was calculated:
P1; a 4.982, b 8.295, c 19.788, α 95.2, β 92.5, γ 92.4
Si 0.295 0.876 0.354
Si 0.743 0.338 0.387
Si 0.210 0.287 0.598
Si 0.790 0.713 0.397
Si 0.254 0.183 0.446
Si 0.741 0.817 0.548
Si 0.313 0.377 0.855
Si 0.685 0.621 0.146
Si 0.192 0.777 0.100
Si 0.806 0.221 0.901
Si 0.250 0.677 0.951
Si 0.748 0.321 0.051
Sn 0.683 0.577 0.746
Sn 0.319 0.420 0.256
Sn 0.683 0.066 0.245
Sn 0.308 0.930 0.756
Ge 0.699 0.124 0.645
Ge 0.252 0.661 0.609
Ge 0.260 0.156 0.108
Ge 0.737 0.842 0.894
O 0.994 0.792 0.600
O 0.509 0.308 0.439
O 0.333 0.003 0.421
O 0.519 0.295 0.628
O 0.172 0.194 0.524
O 0.838 0.805 0.472
O 0.997 0.227 0.399
O 0.501 0.679 0.551
O 0.631 0.992 0.571
O 0.485 0.725 0.368
O 0.988 0.800 0.348
O 0.036 0.188 0.649
O 0.109 0.468 0.596
O 0.849 0.525 0.399
O 0.623 0.291 0.310
O 0.385 0.707 0.691
O 0.628 0.041 0.717
O 0.366 0.959 0.287
O 0.001 0.287 0.101
O 0.491 0.815 0.952
O 0.358 0.505 0.923
O 0.495 0.772 0.132
O 0.153 0.675 0.027
O 0.844 0.322 0.974
O 0.997 0.712 0.900
O 0.507 0.183 0.050
O 0.640 0.494 0.078
O 0.502 0.226 0.869
O 0.005 0.304 0.850
O 0.992 0.695 0.151
O 0.120 0.962 0.093
O 0.878 0.036 0.908
O 0.599 0.797 0.812
O 0.396 0.200 0.190
O 0.619 0.539 0.213
O 0.380 0.458 0.788
Si has 4 O at 1.58–1.64 Å; Sn has 3 O at 2.02–2.21 Å; Ge has 4 O at 1.70–1.76 Å.
Volume 14.52 Å³/atom. Energy +0.7 meV/atom.
By those neighbours, the Si polyhedra share corners with one another and form chains and sheets; the Sn polyhedra share edges with one another and form isolated groups; no two Ge share an anion. All the bonds between cations and anions together form a three-dimensional network.

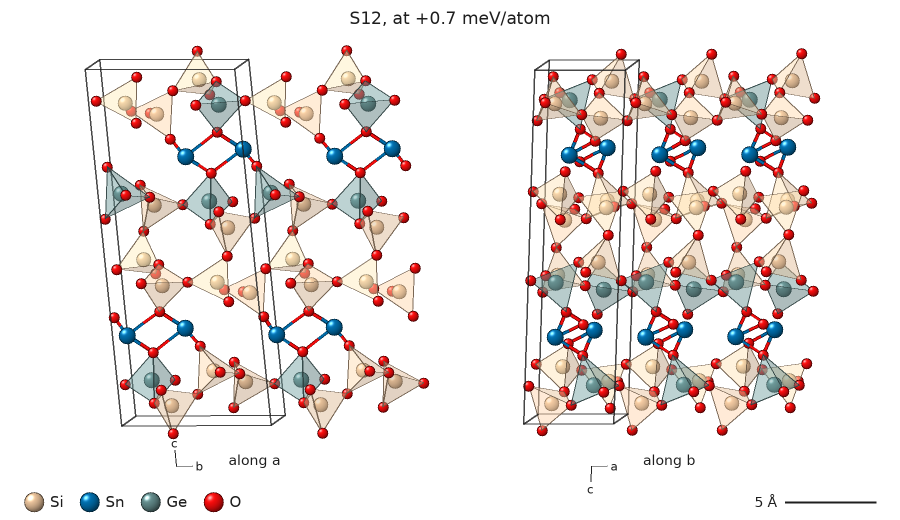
S12, at +0.7 meV/atom, seen along a (left) and along b (right), with its conventional cell outlined. Polyhedra are drawn round Si and Ge.

S13, with 56 atoms in the cell that was calculated:
P1; a 4.967, b 8.342, c 19.795, α 94.9, β 92.8, γ 92.5
Si 0.286 0.883 0.355
Si 0.253 0.662 0.610
Si 0.746 0.342 0.385
Si 0.232 0.293 0.599
Si 0.780 0.716 0.396
Si 0.260 0.191 0.446
Si 0.740 0.811 0.550
Si 0.700 0.617 0.146
Si 0.252 0.156 0.112
Si 0.203 0.782 0.104
Si 0.795 0.217 0.899
Si 0.740 0.311 0.053
Sn 0.684 0.584 0.742
Sn 0.320 0.422 0.254
Sn 0.671 0.067 0.244
Sn 0.311 0.934 0.752
Ge 0.722 0.124 0.644
Ge 0.309 0.378 0.851
Ge 0.751 0.847 0.889
Ge 0.269 0.687 0.950
O 0.996 0.771 0.599
O 0.518 0.312 0.439
O 0.331 0.010 0.422
O 0.545 0.294 0.627
O 0.180 0.207 0.524
O 0.829 0.795 0.473
O 0.005 0.236 0.398
O 0.483 0.689 0.557
O 0.659 0.992 0.571
O 0.472 0.732 0.368
O 0.976 0.812 0.349
O 0.060 0.191 0.650
O 0.146 0.477 0.601
O 0.844 0.529 0.393
O 0.620 0.290 0.309
O 0.381 0.712 0.686
O 0.647 0.040 0.716
O 0.354 0.965 0.288
O 0.995 0.264 0.101
O 0.526 0.837 0.953
O 0.404 0.507 0.924
O 0.510 0.766 0.131
O 0.142 0.688 0.029
O 0.826 0.300 0.976
O 0.007 0.712 0.891
O 0.482 0.189 0.059
O 0.665 0.491 0.078
O 0.486 0.206 0.868
O 0.968 0.323 0.851
O 0.006 0.695 0.153
O 0.149 0.969 0.101
O 0.905 0.037 0.898
O 0.585 0.796 0.810
O 0.377 0.202 0.188
O 0.630 0.533 0.212
O 0.373 0.455 0.777
Si has 4 O at 1.58–1.63 Å; Sn has 3 O at 2.02–2.21 Å; Ge has 4 O at 1.70–1.76 Å.
Volume 14.56 Å³/atom. Energy +0.8 meV/atom.
By those neighbours, the Si polyhedra share corners with one another and form sheets; the Sn polyhedra share edges with one another and form isolated groups; the Ge polyhedra share corners with one another and form isolated groups and chains. All the bonds between cations and anions together form a three-dimensional network.

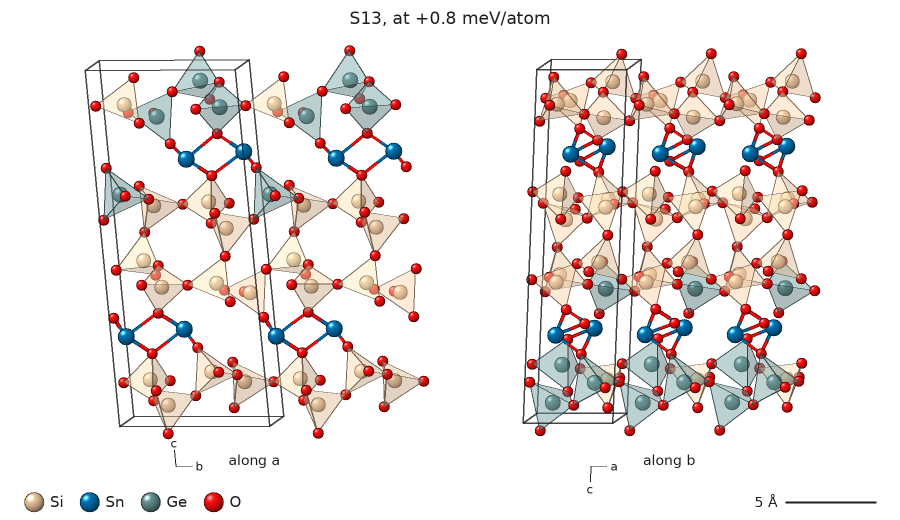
S13, at +0.8 meV/atom, seen along a (left) and along b (right), with its conventional cell outlined. Polyhedra are drawn round Si and Ge.

S14, with 56 atoms in the cell that was calculated:
P1; a 4.980, b 8.308, c 19.772, α 95.1, β 92.6, γ 92.5
Si 0.291 0.879 0.357
Si 0.715 0.122 0.645
Si 0.263 0.661 0.612
Si 0.742 0.340 0.389
Si 0.222 0.286 0.602
Si 0.785 0.715 0.399
Si 0.253 0.187 0.448
Si 0.751 0.813 0.553
Si 0.680 0.621 0.146
Si 0.184 0.779 0.103
Si 0.807 0.216 0.900
Si 0.746 0.323 0.051
Sn 0.694 0.588 0.743
Sn 0.315 0.420 0.257
Sn 0.678 0.066 0.247
Sn 0.320 0.937 0.753
Ge 0.319 0.373 0.851
Ge 0.256 0.158 0.109
Ge 0.747 0.846 0.892
Ge 0.261 0.681 0.951
O 0.007 0.769 0.600
O 0.508 0.310 0.441
O 0.330 0.006 0.424
O 0.528 0.273 0.630
O 0.173 0.200 0.526
O 0.832 0.803 0.475
O 0.996 0.230 0.401
O 0.495 0.689 0.559
O 0.673 0.994 0.578
O 0.479 0.728 0.370
O 0.983 0.805 0.351
O 0.024 0.195 0.650
O 0.159 0.474 0.602
O 0.846 0.527 0.400
O 0.621 0.292 0.312
O 0.387 0.712 0.688
O 0.644 0.040 0.712
O 0.361 0.962 0.290
O 0.997 0.289 0.102
O 0.514 0.834 0.954
O 0.402 0.502 0.924
O 0.489 0.772 0.133
O 0.136 0.676 0.030
O 0.843 0.315 0.974
O 0.997 0.706 0.893
O 0.502 0.186 0.052
O 0.643 0.497 0.078
O 0.500 0.203 0.868
O 0.981 0.311 0.848
O 0.985 0.698 0.154
O 0.116 0.964 0.094
O 0.907 0.035 0.905
O 0.593 0.800 0.811
O 0.389 0.200 0.192
O 0.612 0.536 0.212
O 0.386 0.454 0.777
Si has 4 O at 1.58–1.64 Å; Sn has 3 O at 2.02–2.21 Å; Ge has 4 O at 1.69–1.76 Å.
Volume 14.52 Å³/atom. Energy +0.8 meV/atom.
By those neighbours, the Si polyhedra share corners with one another and form chains and sheets; the Sn polyhedra share edges with one another and form isolated groups; the Ge polyhedra share corners with one another and form isolated groups and chains. All the bonds between cations and anions together form a three-dimensional network.

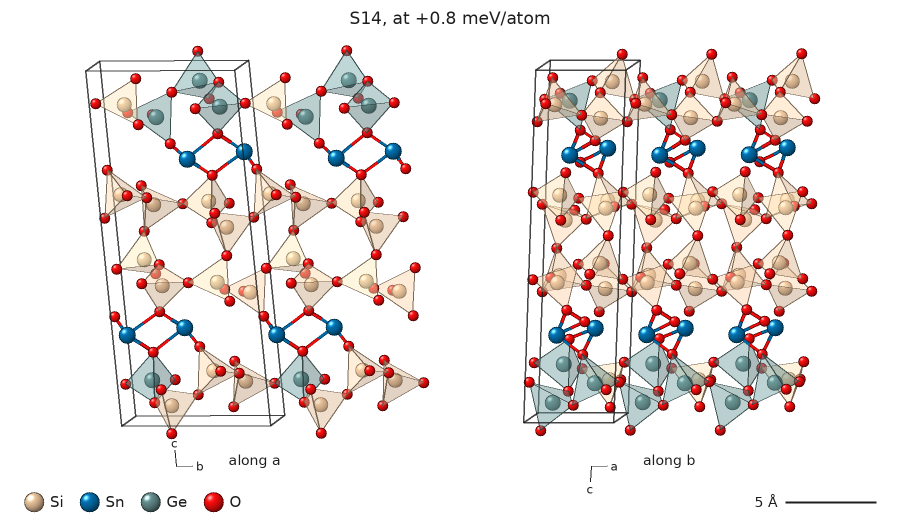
S14, at +0.8 meV/atom, seen along a (left) and along b (right), with its conventional cell outlined. Polyhedra are drawn round Si and Ge.

S15, with 56 atoms in the cell that was calculated:
P1; a 9.494, b 9.849, c 10.382, α 72.9, β 75.9, γ 62.0
Si 0.082 0.388 0.792
Si 0.946 0.739 0.705
Si 0.057 0.256 0.300
Si 0.994 0.738 0.403
Si 0.006 0.256 0.602
Si 0.410 0.108 0.211
Si 0.590 0.898 0.789
Si 0.159 0.896 0.719
Si 0.435 0.244 0.700
Si 0.557 0.764 0.302
Si 0.487 0.240 0.399
Si 0.510 0.765 0.604
Sn 0.264 0.578 0.984
Sn 0.743 0.425 0.011
Sn 0.751 0.069 0.991
Sn 0.247 0.935 0.006
Ge 0.917 0.608 0.208
Ge 0.650 0.396 0.717
Ge 0.346 0.607 0.282
Ge 0.842 0.101 0.285
O 0.593 0.595 0.703
O 0.183 0.693 0.397
O 0.977 0.605 0.355
O 0.071 0.563 0.766
O 0.912 0.752 0.556
O 0.088 0.251 0.448
O 0.405 0.409 0.298
O 0.816 0.310 0.604
O 0.029 0.379 0.658
O 0.919 0.423 0.237
O 0.719 0.744 0.198
O 0.270 0.268 0.801
O 0.021 0.858 0.697
O 0.004 0.119 0.313
O 0.300 0.694 0.117
O 0.697 0.310 0.882
O 0.975 0.346 0.926
O 0.030 0.654 0.064
O 0.090 0.084 0.697
O 0.677 0.186 0.399
O 0.464 0.116 0.345
O 0.574 0.076 0.760
O 0.403 0.251 0.552
O 0.588 0.755 0.450
O 0.902 0.903 0.300
O 0.318 0.824 0.614
O 0.543 0.886 0.654
O 0.418 0.932 0.242
O 0.223 0.229 0.201
O 0.778 0.781 0.803
O 0.488 0.381 0.688
O 0.507 0.625 0.312
O 0.794 0.186 0.120
O 0.205 0.820 0.873
O 0.480 0.858 0.922
O 0.519 0.145 0.077
Si has 4 O at 1.58–1.64 Å; Sn has 3 O at 2.02–2.22 Å; Ge has 4 O at 1.70–1.75 Å.
Volume 14.52 Å³/atom. Energy +0.8 meV/atom.
By those neighbours, the Si polyhedra share corners with one another and form sheets; the Sn polyhedra share edges with one another and form isolated groups; no two Ge share an anion. All the bonds between cations and anions together form a three-dimensional network.

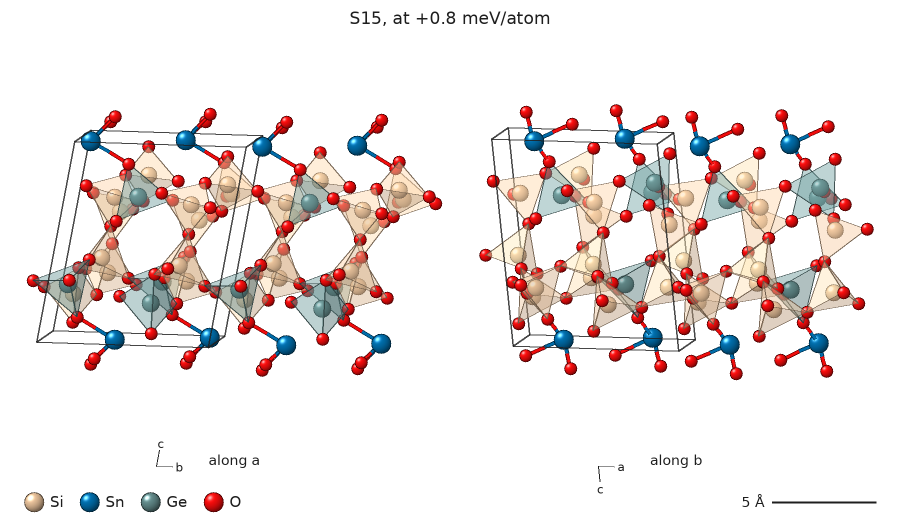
S15, at +0.8 meV/atom, seen along a (left) and along b (right), with its conventional cell outlined. Polyhedra are drawn round Si and Ge.

S16, with 56 atoms in the cell that was calculated:
P1; a 9.493, b 9.854, c 11.029, α 68.3, β 65.8, γ 62.0
Si 0.482 0.783 0.205
Si 0.014 0.711 0.786
Si 0.476 0.743 0.724
Si 0.212 0.406 0.701
Si 0.299 0.084 0.298
Si 0.308 0.557 0.398
Si 0.188 0.933 0.603
Si 0.517 0.206 0.797
Si 0.511 0.255 0.279
Si 0.696 0.905 0.705
Si 0.786 0.597 0.296
Si 0.801 0.064 0.400
Sn 0.737 0.437 0.991
Sn 0.748 0.069 0.013
Sn 0.246 0.932 0.989
Sn 0.245 0.568 0.006
Ge 0.008 0.757 0.283
Ge 0.980 0.287 0.210
Ge 0.989 0.244 0.717
Ge 0.688 0.438 0.601
O 0.543 0.563 0.711
O 0.117 0.616 0.398
O 0.364 0.705 0.340
O 0.045 0.545 0.760
O 0.317 0.472 0.551
O 0.191 0.024 0.448
O 0.941 0.949 0.298
O 0.374 0.867 0.615
O 0.128 0.790 0.648
O 0.461 0.941 0.239
O 0.677 0.670 0.191
O 0.819 0.819 0.800
O 0.165 0.273 0.693
O 0.359 0.208 0.305
O 0.137 0.752 0.118
O 0.354 0.748 0.877
O 0.058 0.689 0.918
O 0.437 0.814 0.072
O 0.055 0.052 0.704
O 0.617 0.128 0.384
O 0.854 0.212 0.361
O 0.536 0.045 0.771
O 0.797 0.970 0.554
O 0.671 0.532 0.439
O 0.436 0.432 0.301
O 0.893 0.387 0.595
O 0.646 0.269 0.660
O 0.960 0.461 0.237
O 0.187 0.163 0.196
O 0.328 0.330 0.801
O 0.633 0.783 0.697
O 0.831 0.726 0.314
O 0.631 0.257 0.124
O 0.847 0.254 0.877
O 0.555 0.180 0.932
O 0.934 0.311 0.069
Si has 4 O at 1.58–1.64 Å; Sn has 3 O at 2.02–2.21 Å; Ge has 4 O at 1.70–1.76 Å.
Volume 14.48 Å³/atom. Energy +0.8 meV/atom.
By those neighbours, the Si polyhedra share corners with one another and form sheets; the Sn polyhedra share edges with one another and form isolated groups; the Ge polyhedra share corners with one another and form isolated groups. All the bonds between cations and anions together form a three-dimensional network.

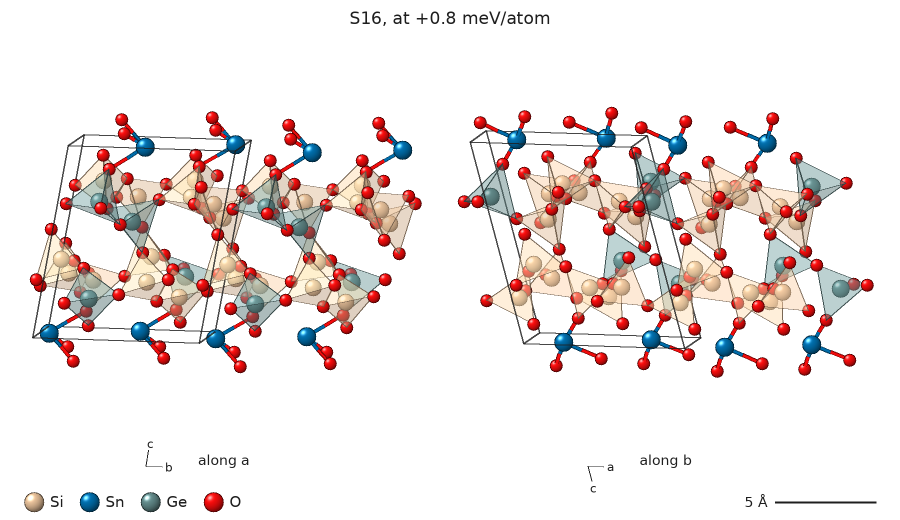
S16, at +0.8 meV/atom, seen along a (left) and along b (right), with its conventional cell outlined. Polyhedra are drawn round Si and Ge.

S17, with 56 atoms in the cell that was calculated:
P1; a 9.490, b 9.851, c 11.065, α 68.2, β 65.8, γ 62.0
Si 0.013 0.711 0.789
Si 0.480 0.742 0.720
Si 0.209 0.408 0.701
Si 0.289 0.094 0.301
Si 0.305 0.564 0.401
Si 0.188 0.934 0.604
Si 0.978 0.282 0.215
Si 0.517 0.213 0.792
Si 0.700 0.907 0.703
Si 0.789 0.585 0.300
Si 0.806 0.057 0.400
Si 0.686 0.441 0.601
Sn 0.749 0.435 0.992
Sn 0.749 0.070 0.010
Sn 0.240 0.929 0.983
Sn 0.248 0.562 0.006
Ge 0.478 0.793 0.203
Ge 0.011 0.749 0.283
Ge 0.985 0.247 0.715
Ge 0.509 0.258 0.283
O 0.556 0.566 0.697
O 0.117 0.609 0.399
O 0.342 0.722 0.349
O 0.042 0.545 0.763
O 0.315 0.477 0.554
O 0.189 0.022 0.450
O 0.941 0.940 0.298
O 0.374 0.870 0.616
O 0.129 0.788 0.653
O 0.461 0.962 0.236
O 0.681 0.660 0.194
O 0.819 0.821 0.802
O 0.161 0.280 0.686
O 0.331 0.228 0.312
O 0.143 0.744 0.119
O 0.358 0.740 0.874
O 0.056 0.685 0.922
O 0.438 0.822 0.058
O 0.053 0.055 0.703
O 0.617 0.114 0.396
O 0.858 0.207 0.350
O 0.542 0.052 0.762
O 0.809 0.966 0.554
O 0.677 0.523 0.448
O 0.445 0.448 0.299
O 0.877 0.387 0.600
O 0.637 0.290 0.658
O 0.955 0.443 0.244
O 0.171 0.166 0.204
O 0.324 0.329 0.802
O 0.633 0.788 0.697
O 0.837 0.714 0.312
O 0.637 0.256 0.118
O 0.854 0.252 0.880
O 0.558 0.184 0.926
O 0.935 0.310 0.081
Si has 4 O at 1.58–1.64 Å; Sn has 3 O at 2.02–2.22 Å; Ge has 4 O at 1.69–1.76 Å.
Volume 14.50 Å³/atom. Energy +0.8 meV/atom.
By those neighbours, the Si polyhedra share corners with one another and form sheets; the Sn polyhedra share edges with one another and form isolated groups; no two Ge share an anion. All the bonds between cations and anions together form a three-dimensional network.

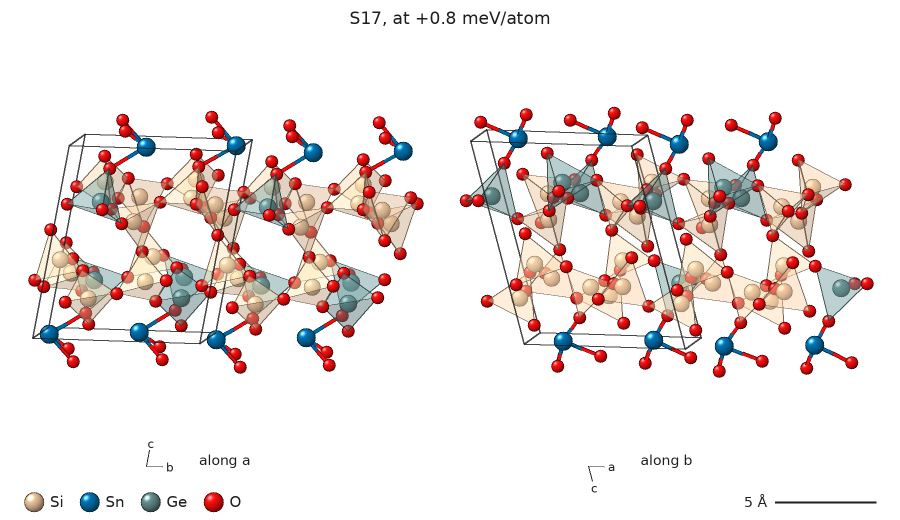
S17, at +0.8 meV/atom, seen along a (left) and along b (right), with its conventional cell outlined. Polyhedra are drawn round Si and Ge.

S18, with 56 atoms in the cell that was calculated:
P1; a 8.272, b 9.977, c 10.366, α 86.8, β 71.8, γ 87.6
Si 0.522 0.845 0.212
Si 0.483 0.661 0.793
Si 0.949 0.631 0.280
Si 0.682 0.907 0.703
Si 0.317 0.599 0.293
Si 0.729 0.872 0.398
Si 0.519 0.346 0.206
Si 0.478 0.161 0.787
Si 0.681 0.407 0.696
Si 0.320 0.098 0.300
Si 0.730 0.380 0.396
Si 0.274 0.127 0.599
Sn 0.830 0.657 0.993
Sn 0.172 0.841 0.015
Sn 0.822 0.154 0.992
Sn 0.165 0.345 0.007
Ge 0.050 0.875 0.720
Ge 0.273 0.627 0.600
Ge 0.048 0.367 0.716
Ge 0.947 0.130 0.284
O 0.193 0.001 0.703
O 0.866 0.748 0.385
O 0.574 0.825 0.351
O 0.647 0.756 0.770
O 0.666 0.917 0.552
O 0.349 0.570 0.438
O 0.822 0.507 0.300
O 0.122 0.754 0.599
O 0.429 0.690 0.655
O 0.358 0.751 0.234
O 0.453 0.998 0.199
O 0.551 0.507 0.798
O 0.869 0.950 0.697
O 0.121 0.573 0.308
O 0.988 0.690 0.125
O 0.017 0.803 0.882
O 0.332 0.691 0.927
O 0.676 0.811 0.082
O 0.190 0.493 0.712
O 0.864 0.257 0.396
O 0.584 0.332 0.339
O 0.644 0.255 0.759
O 0.651 0.426 0.550
O 0.348 0.078 0.447
O 0.811 0.000 0.299
O 0.133 0.245 0.599
O 0.420 0.184 0.651
O 0.355 0.249 0.239
O 0.445 0.498 0.191
O 0.543 0.007 0.798
O 0.875 0.442 0.680
O 0.127 0.061 0.315
O 0.985 0.194 0.118
O 0.006 0.299 0.880
O 0.329 0.196 0.920
O 0.667 0.310 0.072
Si has 4 O at 1.58–1.64 Å; Sn has 3 O at 2.02–2.22 Å; Ge has 4 O at 1.72–1.74 Å.
Volume 14.48 Å³/atom. Energy +0.8 meV/atom.

S19, with 56 atoms in the cell that was calculated:
P1; a 4.983, b 8.307, c 19.763, α 95.0, β 92.6, γ 92.4
Si 0.291 0.879 0.356
Si 0.253 0.665 0.612
Si 0.747 0.337 0.386
Si 0.230 0.295 0.600
Si 0.784 0.712 0.397
Si 0.259 0.187 0.447
Si 0.744 0.814 0.551
Si 0.328 0.374 0.852
Si 0.681 0.620 0.145
Si 0.185 0.777 0.101
Si 0.818 0.221 0.899
Si 0.749 0.323 0.049
Sn 0.682 0.587 0.744
Sn 0.318 0.414 0.255
Sn 0.679 0.060 0.245
Sn 0.309 0.937 0.754
Ge 0.721 0.127 0.645
Ge 0.260 0.156 0.106
Ge 0.741 0.847 0.892
Ge 0.256 0.677 0.950
O 0.000 0.777 0.600
O 0.514 0.309 0.438
O 0.332 0.004 0.424
O 0.541 0.297 0.628
O 0.181 0.206 0.525
O 0.830 0.792 0.474
O 0.002 0.229 0.399
O 0.488 0.692 0.560
O 0.664 0.997 0.571
O 0.478 0.727 0.369
O 0.982 0.807 0.350
O 0.057 0.195 0.651
O 0.144 0.479 0.600
O 0.849 0.524 0.395
O 0.628 0.287 0.309
O 0.372 0.711 0.689
O 0.644 0.037 0.716
O 0.361 0.963 0.290
O 0.000 0.287 0.100
O 0.510 0.829 0.954
O 0.388 0.497 0.921
O 0.489 0.770 0.132
O 0.135 0.669 0.029
O 0.849 0.320 0.973
O 0.992 0.707 0.892
O 0.506 0.186 0.049
O 0.645 0.496 0.077
O 0.516 0.222 0.866
O 0.018 0.306 0.849
O 0.985 0.699 0.153
O 0.120 0.962 0.091
O 0.897 0.036 0.905
O 0.583 0.801 0.812
O 0.394 0.196 0.189
O 0.614 0.535 0.211
O 0.389 0.456 0.785
Si has 4 O at 1.58–1.64 Å; Sn has 3 O at 2.02–2.22 Å; Ge has 4 O at 1.70–1.75 Å.
Volume 14.52 Å³/atom. Energy +0.8 meV/atom.

S20, with 56 atoms in the cell that was calculated:
P1; a 4.982, b 8.306, c 19.756, α 95.0, β 92.6, γ 92.4
Si 0.288 0.878 0.357
Si 0.251 0.664 0.613
Si 0.744 0.336 0.386
Si 0.227 0.294 0.601
Si 0.781 0.711 0.398
Si 0.255 0.186 0.448
Si 0.742 0.813 0.552
Si 0.311 0.377 0.853
Si 0.664 0.623 0.147
Si 0.173 0.776 0.100
Si 0.807 0.220 0.898
Si 0.244 0.675 0.950
Sn 0.678 0.583 0.744
Sn 0.313 0.409 0.255
Sn 0.681 0.057 0.247
Sn 0.310 0.934 0.755
Ge 0.718 0.126 0.646
Ge 0.252 0.150 0.108
Ge 0.732 0.841 0.894
Ge 0.738 0.321 0.050
O 0.998 0.776 0.601
O 0.510 0.308 0.439
O 0.329 0.004 0.425
O 0.538 0.296 0.629
O 0.179 0.205 0.526
O 0.829 0.792 0.475
O 0.998 0.228 0.400
O 0.486 0.691 0.560
O 0.661 0.996 0.572
O 0.475 0.726 0.370
O 0.979 0.806 0.351
O 0.054 0.194 0.652
O 0.141 0.478 0.601
O 0.846 0.523 0.396
O 0.626 0.286 0.309
O 0.372 0.710 0.690
O 0.641 0.038 0.717
O 0.358 0.962 0.291
O 0.004 0.291 0.107
O 0.489 0.811 0.952
O 0.348 0.502 0.922
O 0.475 0.775 0.134
O 0.143 0.676 0.026
O 0.858 0.327 0.970
O 0.994 0.712 0.899
O 0.486 0.168 0.046
O 0.606 0.501 0.078
O 0.503 0.227 0.867
O 0.007 0.299 0.846
O 0.973 0.693 0.150
O 0.095 0.961 0.093
O 0.873 0.035 0.908
O 0.593 0.799 0.812
O 0.404 0.193 0.188
O 0.604 0.540 0.214
O 0.380 0.461 0.787
Si has 4 O at 1.58–1.64 Å; Sn has 3 O at 2.02–2.21 Å; Ge has 4 O at 1.70–1.75 Å.
Volume 14.51 Å³/atom. Energy +0.8 meV/atom.

S21, with 56 atoms in the cell that was calculated:
P1; a 4.974, b 8.322, c 19.796, α 95.0, β 92.7, γ 92.4
Si 0.291 0.881 0.357
Si 0.255 0.664 0.611
Si 0.748 0.340 0.386
Si 0.233 0.294 0.601
Si 0.785 0.714 0.398
Si 0.260 0.189 0.447
Si 0.744 0.813 0.551
Si 0.683 0.618 0.144
Si 0.189 0.777 0.100
Si 0.788 0.217 0.899
Si 0.251 0.682 0.950
Si 0.742 0.319 0.050
Sn 0.683 0.584 0.743
Sn 0.320 0.419 0.255
Sn 0.678 0.064 0.246
Sn 0.314 0.934 0.754
Ge 0.723 0.126 0.645
Ge 0.297 0.377 0.851
Ge 0.255 0.155 0.108
Ge 0.736 0.843 0.892
O 0.999 0.774 0.600
O 0.515 0.311 0.439
O 0.333 0.007 0.424
O 0.545 0.296 0.628
O 0.182 0.207 0.525
O 0.832 0.795 0.474
O 0.003 0.232 0.399
O 0.486 0.690 0.558
O 0.662 0.994 0.572
O 0.478 0.729 0.370
O 0.982 0.809 0.351
O 0.060 0.193 0.651
O 0.147 0.478 0.601
O 0.849 0.527 0.396
O 0.627 0.291 0.309
O 0.382 0.713 0.688
O 0.646 0.041 0.717
O 0.360 0.965 0.290
O 0.996 0.286 0.100
O 0.492 0.820 0.951
O 0.366 0.511 0.923
O 0.493 0.770 0.131
O 0.149 0.681 0.025
O 0.833 0.317 0.973
O 0.998 0.713 0.898
O 0.501 0.182 0.050
O 0.636 0.492 0.077
O 0.478 0.208 0.870
O 0.961 0.310 0.847
O 0.991 0.691 0.149
O 0.115 0.962 0.094
O 0.882 0.035 0.906
O 0.593 0.797 0.811
O 0.390 0.199 0.190
O 0.618 0.537 0.211
O 0.370 0.457 0.778
Si has 4 O at 1.58–1.64 Å; Sn has 3 O at 2.02–2.21 Å; Ge has 4 O at 1.70–1.76 Å.
Volume 14.55 Å³/atom. Energy +0.8 meV/atom.

S689, with 56 atoms in the cell that was calculated:
P1; a 4.942, b 8.419, c 20.767, α 91.1, β 92.9, γ 91.9
Si 0.537 0.284 0.717
Si 0.980 0.766 0.678
Si 0.956 0.724 0.532
Si 0.528 0.247 0.572
Si 0.016 0.370 0.501
Si 0.033 0.084 0.743
Si 0.491 0.642 0.748
Si 0.560 0.794 0.225
Si 0.983 0.272 0.183
Si 0.978 0.232 0.036
Si 0.451 0.749 0.077
Si 0.494 0.152 0.254
Sn 0.865 0.569 0.881
Sn 0.631 0.953 0.861
Sn 0.869 0.068 0.382
Sn 0.638 0.455 0.373
Ge 0.464 0.925 0.503
Ge 0.485 0.436 0.007
Ge 0.938 0.874 0.002
Ge 0.055 0.592 0.253
O 0.896 0.808 0.923
O 0.542 0.525 0.936
O 0.447 0.306 0.642
O 0.046 0.707 0.607
O 0.119 0.870 0.500
O 0.318 0.313 0.517
O 0.827 0.318 0.559
O 0.636 0.754 0.521
O 0.181 0.685 0.731
O 0.346 0.152 0.749
O 0.674 0.709 0.692
O 0.846 0.232 0.724
O 0.524 0.055 0.569
O 0.053 0.070 0.999
O 0.012 0.956 0.683
O 0.514 0.452 0.755
O 0.595 0.715 0.818
O 0.955 0.000 0.807
O 0.898 0.298 0.432
O 0.534 0.011 0.432
O 0.454 0.805 0.151
O 0.052 0.212 0.112
O 0.143 0.379 0.006
O 0.145 0.750 0.046
O 0.632 0.875 0.039
O 0.660 0.265 0.024
O 0.185 0.195 0.237
O 0.398 0.652 0.261
O 0.678 0.215 0.197
O 0.880 0.761 0.233
O 0.555 0.570 0.072
O 0.018 0.560 0.494
O 0.017 0.464 0.187
O 0.514 0.962 0.261
O 0.601 0.224 0.324
O 0.975 0.504 0.323
Si has 4 O at 1.59–1.63 Å; Sn has 3 O at 2.03–2.23 Å; Ge has 4 O at 1.70–1.75 Å.
Volume 15.40 Å³/atom. Energy +3.7 meV/atom.
By those neighbours, the Si polyhedra share corners with one another and form chains and sheets; the Sn polyhedra share edges with one another and form isolated groups; no two Ge share an anion. All the bonds between cations and anions together form a three-dimensional network.

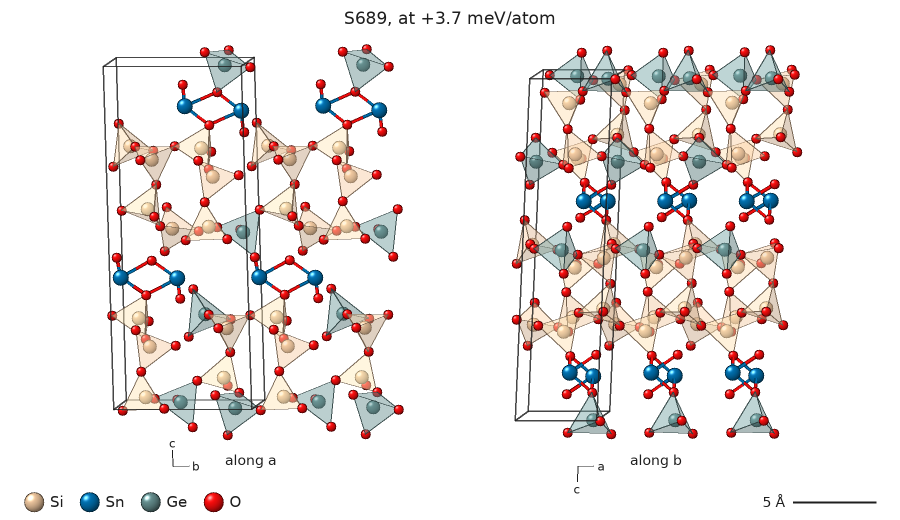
S689, at +3.7 meV/atom, seen along a (left) and along b (right), with its conventional cell outlined. Polyhedra are drawn round Si and Ge.

S724, with 28 atoms in the cell that was calculated:
P1; a 4.937, b 8.538, c 11.053, α 70.3, β 88.8, γ 88.7
Si 0.987 0.317 0.318
Si 0.530 0.799 0.388
Si 0.542 0.666 0.677
Si 0.997 0.184 0.607
Si 0.039 0.438 0.738
Si 0.490 0.546 0.257
Sn 0.403 0.183 0.986
Sn 0.123 0.800 0.009
Ge 0.496 0.989 0.744
Ge 0.030 0.994 0.251
O 0.403 0.991 0.896
O 0.091 0.299 0.874
O 0.909 0.205 0.464
O 0.618 0.778 0.531
O 0.806 0.568 0.749
O 0.836 0.031 0.710
O 0.317 0.135 0.624
O 0.310 0.538 0.677
O 0.690 0.953 0.285
O 0.220 0.444 0.318
O 0.210 0.848 0.371
O 0.098 0.196 0.241
O 0.934 0.355 0.635
O 0.429 0.787 0.754
O 0.594 0.629 0.360
O 0.724 0.416 0.245
O 0.123 0.992 0.099
O 0.436 0.685 0.122
Si has 4 O at 1.59–1.63 Å; Sn has 3 O at 2.02–2.19 Å; Ge has 4 O at 1.73–1.74 Å.
Volume 15.66 Å³/atom. Energy +4.6 meV/atom.
By those neighbours, the Si polyhedra share corners with one another and form chains; the Sn polyhedra share edges with one another and form isolated groups; no two Ge share an anion. All the bonds between cations and anions together form a three-dimensional network.

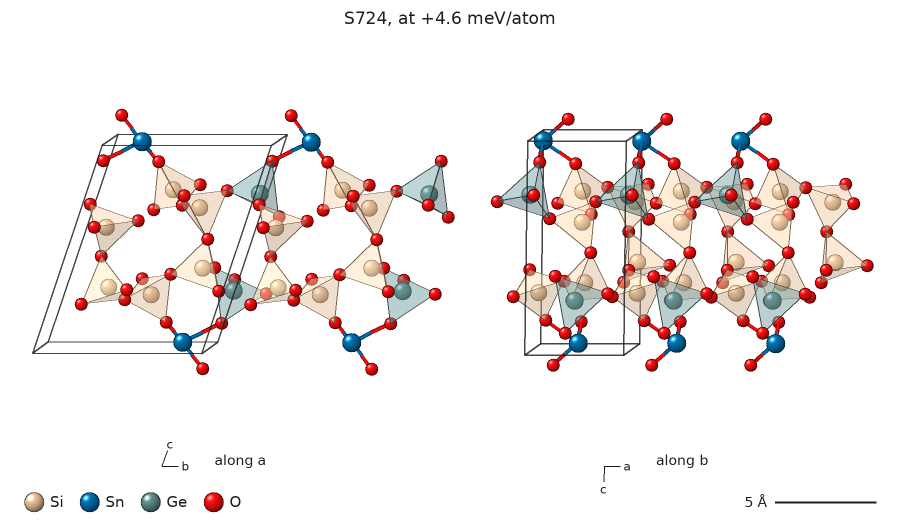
S724, at +4.6 meV/atom, seen along a (left) and along b (right), with its conventional cell outlined. Polyhedra are drawn round Si and Ge.

S734, with 28 atoms in the cell that was calculated:
P1; a 4.949, b 8.593, c 10.982, α 69.3, β 87.6, γ 87.7
Si 0.760 0.953 0.747
Si 0.207 0.044 0.254
Si 0.252 0.506 0.748
Si 0.718 0.825 0.314
Si 0.259 0.176 0.691
Si 0.755 0.703 0.612
Sn 0.171 0.691 0.983
Sn 0.852 0.323 0.008
Ge 0.744 0.503 0.250
Ge 0.231 0.290 0.394
O 0.466 0.380 0.268
O 0.058 0.623 0.636
O 0.738 0.880 0.631
O 0.029 0.880 0.283
O 0.668 0.727 0.467
O 0.372 0.257 0.542
O 0.554 0.574 0.716
O 0.957 0.427 0.381
O 0.133 0.110 0.375
O 0.960 0.110 0.695
O 0.461 0.026 0.770
O 0.524 0.988 0.261
O 0.647 0.704 0.236
O 0.246 0.315 0.758
O 0.149 0.506 0.890
O 0.895 0.504 0.104
O 0.151 0.184 0.117
O 0.854 0.813 0.878
Si has 4 O at 1.58–1.64 Å; Sn has 3 O at 2.01–2.21 Å; Ge has 4 O at 1.72–1.74 Å.
Volume 15.58 Å³/atom. Energy +5.2 meV/atom.
By those neighbours, the Si polyhedra share corners with one another and form sheets; the Sn polyhedra share edges with one another and form isolated groups; the Ge polyhedra share corners with one another and form chains. All the bonds between cations and anions together form a three-dimensional network.

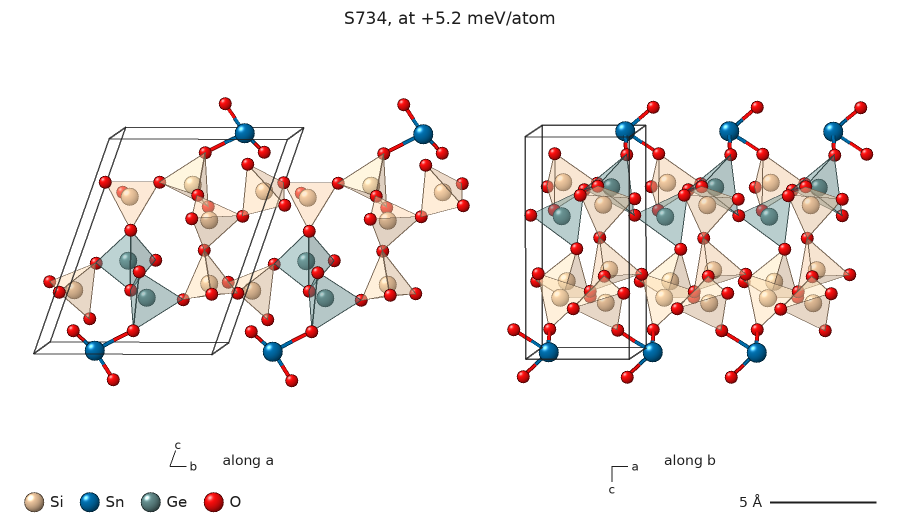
S734, at +5.2 meV/atom, seen along a (left) and along b (right), with its conventional cell outlined. Polyhedra are drawn round Si and Ge.

The lowest state's formation energy from the elements is -2.616 eV per atom. It lies at +40.2 meV/atom against the lowest mixture of the competing phases that were tried. At 0 K in this potential, Si3SnGeO9 is unstable against decomposition into GeO2, SiO2, SnO2 and Sn. In this potential, at 100, 200, 300, 450, 600, 750 and 900 K Si3SnGeO9 is unstable, and would split into SiO2 and SnGeO3.
